# The vibrations under pressure: ZrBClO3, polymorph S1

The nominal charges in ZrBClO3 are Zr +4, B +3, Cl -1 and O -2.

The modes are from r²SCAN+rVV10, in our DFT code.

Pressure shortens bonds and usually raises their frequencies, and a mode that falls instead may point to a coming distortion. The elastic constants and the atoms' shifts under strain, from strained cells, gave the cell and the atoms for a small pressure of each sign. Each of those cells then had its force constants calculated as the relaxed one had, by displacements of 0.015 Å in r²SCAN+rVV10, in our DFT code.

## The squeezed cell

Its vectors, as rows in Å, are:

```
 0.0000  -6.3802   0.0000
-7.2096   0.0000   0.0000
 0.0000   0.0000  -7.6631
```

It returned this stress in GPa, positive in tension:

```
-0.4630   0.0000   0.0000
 0.0000  -0.4601   0.0000
 0.0000   0.0000  -0.4414
```

So its pressure is +0.4540 GPa from the relaxed cell's 0.0008, at a volume -1.20% from it. The largest force left on an atom is 8.2 meV/Å. Its displaced cells returned these forces in eV/Å, with the shifts in Å:

```
at rest
B1 -0.00117 0.00000 0.00179
B2 0.00117 0.00000 0.00179
B3 -0.00117 0.00000 -0.00179
B4 0.00117 0.00000 -0.00179
O1 -0.00518 -0.00377 -0.00275
O2 0.00518 0.00377 0.00275
O3 0.00425 0.00000 0.00697
O4 -0.00425 0.00000 -0.00697
O5 0.00518 0.00377 -0.00275
O6 0.00518 -0.00377 0.00275
O7 -0.00518 0.00377 0.00275
O8 -0.00425 0.00000 0.00697
O9 0.00518 -0.00377 -0.00275
O10 -0.00518 0.00377 -0.00275
O11 -0.00518 -0.00377 0.00275
O12 0.00425 0.00000 -0.00697
Cl1 -0.00346 0.00000 0.00364
Cl2 0.00346 0.00000 0.00364
Cl3 0.00346 0.00000 -0.00364
Cl4 -0.00346 0.00000 -0.00364
Zr1 -0.00213 0.00000 0.00645
Zr2 0.00213 0.00000 0.00645
Zr3 0.00213 0.00000 -0.00645
Zr4 -0.00213 0.00000 -0.00645

B1 moved by -0.01123 -0.00994 0.00000
B1 0.33256 0.39480 -0.25114
B2 0.01111 -0.00145 0.01413
B3 -0.01478 -0.00022 -0.01350
B4 -0.00454 -0.00651 0.00469
O1 -0.00719 -0.01130 -0.00775
O2 0.01382 0.00133 0.00497
O3 -0.00276 0.00729 -0.00806
O4 0.00818 -0.00439 0.00153
O5 -0.10420 -0.21019 0.08448
O6 0.01318 -0.00153 0.00582
O7 -0.00685 0.00956 0.00313
O8 -0.13862 -0.04000 0.13202
O9 -0.02664 -0.11596 -0.03436
O10 -0.00700 0.01208 -0.00779
O11 0.00555 0.00245 -0.00424
O12 0.00863 0.00120 -0.01280
Cl1 -0.00818 -0.00138 -0.00358
Cl2 -0.00059 0.00315 0.00619
Cl3 0.00734 0.00289 0.00041
Cl4 0.00319 -0.00026 -0.00764
Zr1 -0.01072 0.00012 0.00721
Zr2 -0.05194 0.04621 0.04538
Zr3 -0.01501 0.00239 0.04120
Zr4 -0.00452 -0.09027 -0.00028

B1 moved by 0.01123 0.00994 0.00000
B1 -0.34489 -0.42112 0.26548
B2 -0.00873 0.00146 -0.01051
B3 0.01251 0.00028 0.01012
B4 0.00684 0.00660 -0.00824
O1 -0.00318 0.00376 0.00222
O2 -0.00356 0.00624 0.00047
O3 0.01120 -0.00731 0.02188
O4 -0.01678 0.00446 -0.01541
O5 0.12231 0.24136 -0.10451
O6 -0.00284 -0.00603 -0.00042
O7 -0.00336 -0.00204 0.00231
O8 0.13016 0.04247 -0.11329
O9 0.03841 0.10865 0.02862
O10 -0.00339 -0.00457 0.00226
O11 -0.01587 -0.01015 0.00980
O12 -0.00010 -0.00122 -0.00119
Cl1 0.00127 0.00140 0.01088
Cl2 0.00752 -0.00316 0.00107
Cl3 -0.00041 -0.00294 -0.00767
Cl4 -0.01015 0.00025 0.00059
Zr1 0.00646 -0.00017 0.00581
Zr2 0.05651 -0.04689 -0.03331
Zr3 0.01942 -0.00234 -0.05398
Zr4 0.00065 0.09103 -0.01296

B1 moved by 0.00000 0.00000 -0.01500
B1 -0.33668 0.00000 0.67778
B2 -0.01524 0.00000 -0.02103
B3 0.01459 0.00000 0.01362
B4 0.00977 0.00000 -0.01406
O1 -0.00287 0.01089 0.00766
O2 -0.01002 0.01154 0.00159
O3 0.01563 0.00000 0.03239
O4 -0.01860 0.00000 -0.03096
O5 0.04457 0.11070 -0.12781
O6 -0.01002 -0.01154 0.00159
O7 -0.01276 0.00664 0.00993
O8 0.16643 0.00000 -0.31285
O9 0.04457 -0.11070 -0.12781
O10 -0.00287 -0.01089 0.00766
O11 -0.01276 -0.00664 0.00993
O12 -0.00348 0.00000 0.00658
Cl1 0.00507 0.00000 0.01872
Cl2 0.01042 0.00000 -0.00404
Cl3 -0.00223 0.00000 -0.01235
Cl4 -0.01058 0.00000 0.00950
Zr1 0.00924 0.00000 0.00622
Zr2 0.06844 0.00000 -0.01542
Zr3 0.04997 0.00000 -0.12385
Zr4 -0.00058 0.00000 -0.01299

B1 moved by 0.00000 0.00000 0.01500
B1 0.35343 0.00000 -0.70624
B2 0.01766 0.00000 0.02472
B3 -0.01694 0.00000 -0.01727
B4 -0.00749 0.00000 0.01059
O1 -0.00745 -0.01851 -0.01323
O2 0.02040 -0.00396 0.00388
O3 -0.00722 0.00000 -0.01866
O4 0.01012 0.00000 0.01713
O5 -0.03134 -0.09705 0.12160
O6 0.02040 0.00396 0.00388
O7 0.00254 0.00087 -0.00455
O8 -0.20008 0.00000 0.35915
O9 -0.03134 0.09705 0.12160
O10 -0.00745 0.01851 -0.01323
O11 0.00254 -0.00087 -0.00455
O12 0.01205 0.00000 -0.02063
Cl1 -0.01206 0.00000 -0.01150
Cl2 -0.00354 0.00000 0.01139
Cl3 0.00916 0.00000 0.00511
Cl4 0.00374 0.00000 -0.01671
Zr1 -0.01357 0.00000 0.00665
Zr2 -0.06385 0.00000 0.02865
Zr3 -0.04632 0.00000 0.11221
Zr4 -0.00341 0.00000 0.00003

O1 moved by 0.00000 -0.01500 0.00000
B1 -0.01197 0.00059 0.01678
B2 -0.06853 -0.24314 -0.09445
B3 -0.00082 0.00907 0.00113
B4 -0.00206 -0.00016 0.00612
O1 0.11341 0.56788 0.16079
O2 -0.02405 -0.00038 -0.01279
O3 -0.02789 -0.00809 -0.04630
O4 -0.00669 -0.00189 -0.01119
O5 0.00758 0.01093 -0.00659
O6 -0.00259 -0.02456 -0.00008
O7 -0.00683 -0.00288 0.00133
O8 0.00473 -0.01225 -0.01845
O9 0.00813 -0.01088 -0.00673
O10 0.01479 -0.19760 0.00990
O11 -0.00603 0.00181 0.00128
O12 0.01522 -0.00019 -0.01696
Cl1 0.00959 -0.00835 0.01030
Cl2 0.00405 -0.00028 0.00612
Cl3 0.00619 0.00032 -0.00183
Cl4 -0.01029 -0.00542 0.00484
Zr1 -0.00755 -0.04059 0.00281
Zr2 0.00517 -0.00052 0.00249
Zr3 -0.02069 -0.03277 -0.02034
Zr4 0.00714 -0.00068 0.01181

O1 moved by 0.00000 0.01500 0.00000
B1 0.00921 -0.00061 -0.01262
B2 0.08294 0.26709 0.11371
B3 -0.00149 -0.00918 -0.00464
B4 0.00422 0.00015 -0.00938
O1 -0.13173 -0.59571 -0.17871
O2 0.03381 0.00842 0.01795
O3 0.03593 0.00718 0.05931
O4 -0.00188 0.00190 -0.00286
O5 0.00288 -0.00313 0.00094
O6 0.01240 0.01629 0.00532
O7 -0.00353 0.01024 0.00410
O8 -0.01277 0.01213 0.03116
O9 0.00235 0.00308 0.00107
O10 -0.02510 0.20943 -0.01524
O11 -0.00431 -0.00920 0.00416
O12 -0.00630 0.00001 0.00271
Cl1 -0.01605 0.00817 -0.00280
Cl2 0.00289 0.00022 0.00132
Cl3 0.00068 -0.00033 -0.00544
Cl4 0.00315 0.00539 -0.01182
Zr1 0.00116 0.04253 0.00908
Zr2 -0.00084 0.00052 0.01030
Zr3 0.02353 0.02470 0.00671
Zr4 -0.01116 0.00068 -0.02434

O1 moved by -0.01500 0.00000 0.00000
B1 -0.00367 -0.00015 0.00402
B2 -0.09649 -0.05937 -0.03538
B3 0.00481 0.00942 0.00587
B4 0.01238 0.00053 -0.01713
O1 0.19824 0.11638 0.11285
O2 -0.02118 -0.02553 -0.01734
O3 -0.01493 -0.03093 -0.05827
O4 -0.00975 -0.00193 -0.01609
O5 0.00516 0.00611 -0.00456
O6 0.00911 0.00389 0.00347
O7 -0.01135 0.00545 0.00603
O8 0.00131 0.00272 0.00427
O9 0.00482 -0.00664 -0.00496
O10 0.02836 -0.01674 0.00188
O11 -0.01152 -0.00467 0.00543
O12 -0.01760 0.00787 0.01271
Cl1 -0.01238 0.00959 -0.00134
Cl2 0.00793 0.00022 -0.00141
Cl3 -0.00767 -0.00129 -0.00734
Cl4 -0.00519 -0.00317 -0.00008
Zr1 -0.04495 0.00547 -0.00586
Zr2 0.01087 0.00007 0.01442
Zr3 -0.03420 -0.01730 -0.01738
Zr4 0.00788 -0.00001 0.01619

O1 moved by 0.01500 0.00000 0.00000
B1 0.00142 0.00015 -0.00056
B2 0.09809 0.06238 0.04050
B3 -0.00716 -0.00938 -0.00944
B4 -0.00991 -0.00050 0.01330
O1 -0.20350 -0.12831 -0.11821
O2 0.03088 0.03234 0.02230
O3 0.02306 0.03125 0.07271
O4 0.00122 0.00191 0.00209
O5 0.00516 0.00141 -0.00092
O6 0.00149 -0.01110 0.00213
O7 0.00094 0.00216 -0.00046
O8 -0.00989 -0.00267 0.00989
O9 0.00550 -0.00087 -0.00052
O10 -0.03870 0.02315 -0.00733
O11 0.00111 -0.00294 0.00010
O12 0.02559 -0.00765 -0.02613
Cl1 0.00562 -0.00982 0.00869
Cl2 -0.00095 -0.00022 0.00864
Cl3 0.01457 0.00129 0.00002
Cl4 -0.00163 0.00317 -0.00724
Zr1 0.03730 -0.00343 0.01666
Zr2 -0.00664 -0.00007 -0.00150
Zr3 0.03851 0.01774 0.00419
Zr4 -0.01205 0.00000 -0.02894

O1 moved by 0.00000 0.00000 -0.01500
B1 -0.00783 0.00003 0.01219
B2 -0.03942 -0.09182 -0.12270
B3 0.00322 0.00561 0.00544
B4 0.00475 -0.00065 -0.00291
O1 0.10893 0.16238 0.19212
O2 -0.01473 -0.01168 -0.00279
O3 -0.04558 -0.04146 -0.05710
O4 -0.00749 -0.00094 -0.01488
O5 0.00699 0.00752 -0.00720
O6 0.00592 -0.00103 0.00219
O7 -0.00841 0.00241 0.00141
O8 -0.00055 -0.00973 -0.00296
O9 0.00740 -0.00765 -0.00728
O10 -0.00054 -0.00935 0.02866
O11 -0.00783 -0.00236 0.00219
O12 0.00773 -0.00305 0.00341
Cl1 -0.00577 0.00306 0.00565
Cl2 0.00524 0.00262 -0.00647
Cl3 -0.00043 -0.00005 -0.00892
Cl4 0.00111 0.00496 -0.00608
Zr1 -0.00901 0.00015 -0.02223
Zr2 0.00250 0.00094 0.01274
Zr3 -0.01162 -0.00925 -0.03099
Zr4 0.00542 -0.00065 0.02650

O1 moved by 0.00000 0.00000 0.01500
B1 0.00554 -0.00002 -0.00870
B2 0.04443 0.09802 0.12672
B3 -0.00561 -0.00560 -0.00905
B4 -0.00242 0.00066 -0.00062
O1 -0.12211 -0.17669 -0.19878
O2 0.02490 0.01906 0.00837
O3 0.05530 0.04246 0.07191
O4 -0.00100 0.00093 0.00096
O5 0.00336 -0.00002 0.00171
O6 0.00458 -0.00642 0.00335
O7 -0.00192 0.00518 0.00407
O8 -0.00802 0.00954 0.01699
O9 0.00296 0.00015 0.00180
O10 -0.00974 0.01579 -0.03420
O11 -0.00251 -0.00523 0.00330
O12 0.00077 0.00305 -0.01738
Cl1 -0.00120 -0.00303 0.00154
Cl2 0.00164 -0.00254 0.01355
Cl3 0.00742 0.00006 0.00166
Cl4 -0.00808 -0.00504 -0.00120
Zr1 0.00410 0.00004 0.03498
Zr2 0.00175 -0.00095 0.00020
Zr3 0.01566 0.00995 0.01828
Zr4 -0.00980 0.00065 -0.03951

O3 moved by -0.01123 -0.00994 0.00000
B1 -0.00817 0.00727 0.01037
B2 -0.13317 -0.03990 -0.13743
B3 0.00320 0.00122 0.00403
B4 0.01366 -0.00438 -0.01254
O1 -0.04019 -0.03297 -0.06907
O2 -0.00020 0.00071 -0.00030
O3 0.20662 0.06558 0.28111
O4 -0.00765 -0.00072 -0.01313
O5 0.01116 0.00232 0.00083
O6 0.00236 -0.00324 0.00094
O7 -0.02627 -0.00427 -0.00175
O8 0.00037 -0.00195 -0.00224
O9 0.00759 -0.01837 -0.01188
O10 0.00140 0.02254 -0.01248
O11 -0.01621 0.00417 0.00219
O12 -0.00408 0.00090 0.00239
Cl1 -0.00041 -0.00291 0.00613
Cl2 0.00434 0.00072 0.00509
Cl3 -0.00420 -0.00017 -0.01198
Cl4 -0.00696 -0.00032 -0.00094
Zr1 0.01953 -0.00704 0.00972
Zr2 0.00528 0.00626 0.00698
Zr3 0.00189 0.01386 -0.00356
Zr4 -0.02991 -0.00931 -0.05245

O3 moved by 0.01123 0.00994 0.00000
B1 0.00579 -0.00734 -0.00675
B2 0.13563 0.04258 0.13643
B3 -0.00554 -0.00120 -0.00760
B4 -0.01130 0.00447 0.00897
O1 0.02947 0.02495 0.06209
O2 0.01055 0.00683 0.00580
O3 -0.19822 -0.06746 -0.26214
O4 -0.00086 0.00073 -0.00080
O5 -0.00079 0.00537 -0.00635
O6 0.00803 -0.00433 0.00456
O7 0.01636 0.01198 0.00752
O8 -0.00886 0.00193 0.01614
O9 0.00277 0.01089 0.00648
O10 -0.01136 -0.01513 0.00744
O11 0.00585 -0.01182 0.00336
O12 0.01260 -0.00091 -0.01637
Cl1 -0.00652 0.00298 0.00113
Cl2 0.00261 -0.00070 0.00217
Cl3 0.01116 0.00019 0.00469
Cl4 0.00003 0.00032 -0.00635
Zr1 -0.02382 0.00693 0.00322
Zr2 -0.00094 -0.00635 0.00588
Zr3 0.00236 -0.01364 -0.00931
Zr4 0.02498 0.00875 0.03978

O3 moved by 0.00000 0.00000 -0.01500
B1 -0.02111 0.00000 0.02726
B2 -0.17555 0.00000 -0.35091
B3 0.00660 0.00000 0.01184
B4 0.01255 0.00000 -0.02579
O1 -0.07120 -0.05701 -0.06742
O2 -0.00392 -0.00042 -0.00517
O3 0.37734 0.00000 0.70437
O4 -0.01249 0.00000 -0.01916
O5 0.00795 0.02841 -0.01277
O6 -0.00392 0.00042 -0.00517
O7 -0.02460 -0.00603 0.01295
O8 0.00802 0.00000 -0.01995
O9 0.00795 -0.02841 -0.01277
O10 -0.07120 0.05701 -0.06742
O11 -0.02460 0.00603 0.01295
O12 -0.00826 0.00000 0.00902
Cl1 0.00271 0.00000 0.00975
Cl2 0.01837 0.00000 -0.01635
Cl3 -0.01640 0.00000 -0.03563
Cl4 -0.00971 0.00000 0.00315
Zr1 0.03857 0.00000 0.03004
Zr2 0.01508 0.00000 -0.00542
Zr3 0.00561 0.00000 0.00518
Zr4 -0.05781 0.00000 -0.18258

O3 moved by 0.00000 0.00000 0.01500
B1 0.01886 0.00000 -0.02379
B2 0.15283 0.00000 0.32109
B3 -0.00891 0.00000 -0.01539
B4 -0.01008 0.00000 0.02232
O1 0.05979 0.04859 0.06158
O2 0.01427 0.00791 0.01067
O3 -0.34907 0.00000 -0.67260
O4 0.00398 0.00000 0.00515
O5 0.00233 -0.02120 0.00719
O6 0.01427 -0.00791 0.01067
O7 0.01423 0.01364 -0.00784
O8 -0.01653 0.00000 0.03392
O9 0.00233 0.02120 0.00719
O10 0.05979 -0.04859 0.06158
O11 0.01423 -0.01364 -0.00784
O12 0.01679 0.00000 -0.02280
Cl1 -0.00964 0.00000 -0.00243
Cl2 -0.01161 0.00000 0.02373
Cl3 0.02357 0.00000 0.02885
Cl4 0.00283 0.00000 -0.01041
Zr1 -0.04289 0.00000 -0.01739
Zr2 -0.01088 0.00000 0.01857
Zr3 -0.00154 0.00000 -0.01831
Zr4 0.06108 0.00000 0.18629

Cl1 moved by -0.01123 -0.00994 0.00000
B1 -0.00594 -0.00139 0.00825
B2 -0.00294 0.00316 -0.00347
B3 0.00555 -0.00023 0.00361
B4 0.00507 0.00287 -0.00606
O1 -0.00542 0.00033 -0.00241
O2 -0.00403 0.00610 -0.00027
O3 0.00731 -0.00296 0.01162
O4 -0.01195 -0.00018 -0.02200
O5 0.00867 0.00404 -0.00585
O6 -0.00231 -0.00564 -0.00017
O7 -0.00445 0.00528 0.00258
O8 -0.00335 0.00072 -0.00435
O9 0.00838 -0.00438 -0.00242
O10 -0.01857 -0.01153 -0.00656
O11 -0.00859 -0.01231 -0.00390
O12 0.00075 -0.00031 -0.00226
Cl1 0.04890 0.01951 0.03123
Cl2 0.00392 -0.00003 0.00273
Cl3 0.00257 -0.00085 -0.00424
Cl4 -0.01199 0.00012 -0.00066
Zr1 0.00473 0.00112 0.00624
Zr2 0.00060 -0.00169 0.01186
Zr3 -0.00869 -0.00408 -0.00762
Zr4 -0.00821 0.00233 -0.00590

Cl1 moved by 0.01123 0.00994 0.00000
B1 0.00351 0.00139 -0.00457
B2 0.00518 -0.00315 0.00698
B3 -0.00780 0.00028 -0.00711
B4 -0.00268 -0.00296 0.00246
O1 -0.00480 -0.00792 -0.00303
O2 0.01434 0.00154 0.00568
O3 0.00121 0.00293 0.00237
O4 0.00341 0.00019 0.00792
O5 0.00172 0.00350 0.00027
O6 0.01263 -0.00195 0.00564
O7 -0.00599 0.00238 0.00284
O8 -0.00508 -0.00071 0.01811
O9 0.00201 -0.00318 -0.00313
O10 0.00779 0.01863 0.00090
O11 -0.00172 0.00493 0.00960
O12 0.00773 0.00032 -0.01165
Cl1 -0.05412 -0.01930 -0.02342
Cl2 0.00302 0.00003 0.00454
Cl3 0.00434 0.00087 -0.00307
Cl4 0.00506 -0.00013 -0.00656
Zr1 -0.00894 -0.00114 0.00665
Zr2 0.00370 0.00162 0.00133
Zr3 0.01153 0.00418 -0.00578
Zr4 0.00395 -0.00237 -0.00696

Cl1 moved by 0.00000 0.00000 -0.01500
B1 -0.01082 0.00000 0.01690
B2 -0.00226 0.00000 -0.00593
B3 0.00425 0.00000 0.01123
B4 0.00654 0.00000 -0.01045
O1 -0.01014 0.00274 -0.00064
O2 0.00155 0.00560 -0.00252
O3 0.00758 0.00000 0.01299
O4 -0.01529 0.00000 -0.03895
O5 0.01017 0.00144 -0.01268
O6 0.00155 -0.00560 -0.00252
O7 -0.00873 0.01202 0.00031
O8 -0.00632 0.00000 -0.01316
O9 0.01017 -0.00144 -0.01268
O10 -0.01014 -0.00274 -0.00064
O11 -0.00873 -0.01202 0.00031
O12 0.00066 0.00000 -0.00023
Cl1 0.03222 0.00000 0.08292
Cl2 0.00466 0.00000 0.00190
Cl3 0.00270 0.00000 -0.00729
Cl4 -0.00735 0.00000 -0.00054
Zr1 0.00152 0.00000 0.00675
Zr2 -0.00965 0.00000 -0.01224
Zr3 0.01297 0.00000 -0.00915
Zr4 -0.00707 0.00000 -0.00368

Cl1 moved by 0.00000 0.00000 0.01500
B1 0.00849 0.00000 -0.01331
B2 0.00457 0.00000 0.00950
B3 -0.00675 0.00000 -0.01498
B4 -0.00425 0.00000 0.00701
O1 -0.00012 -0.01036 -0.00475
O2 0.00891 0.00200 0.00807
O3 0.00091 0.00000 0.00082
O4 0.00697 0.00000 0.02553
O5 0.00011 0.00623 0.00734
O6 0.00891 -0.00200 0.00807
O7 -0.00157 -0.00463 0.00518
O8 -0.00243 0.00000 0.02693
O9 0.00011 -0.00623 0.00734
O10 -0.00012 0.01036 -0.00475
O11 -0.00157 0.00463 0.00518
O12 0.00788 0.00000 -0.01378
Cl1 -0.04079 0.00000 -0.07905
Cl2 0.00226 0.00000 0.00539
Cl3 0.00426 0.00000 0.00002
Cl4 0.00053 0.00000 -0.00680
Zr1 -0.00585 0.00000 0.00608
Zr2 0.01571 0.00000 0.02801
Zr3 -0.00909 0.00000 -0.00400
Zr4 0.00290 0.00000 -0.00906

Zr1 moved by -0.01123 -0.00994 0.00000
B1 -0.00973 0.00016 0.01025
B2 -0.05284 0.04569 -0.04743
B3 -0.00372 -0.09103 -0.00295
B4 -0.01572 0.00239 0.03384
O1 -0.03251 -0.03475 -0.00732
O2 -0.03403 -0.03439 -0.01430
O3 0.02590 -0.00687 0.03745
O4 -0.00441 0.01381 -0.00409
O5 0.01178 0.00564 -0.00363
O6 -0.01079 -0.00486 -0.00136
O7 0.00217 -0.00341 -0.00325
O8 -0.00117 0.00626 -0.00272
O9 0.01168 -0.00634 -0.00237
O10 -0.03658 -0.01869 -0.00656
O11 0.00218 0.00250 -0.00238
O12 -0.02300 -0.00879 0.03782
Cl1 0.00339 0.00112 0.00638
Cl2 0.00182 -0.00170 0.01319
Cl3 -0.00753 -0.00412 0.00433
Cl4 -0.00954 0.00234 0.00007
Zr1 0.19809 0.21693 -0.00924
Zr2 0.00041 -0.00136 0.00067
Zr3 0.02150 -0.08001 0.00208
Zr4 -0.03735 -0.00053 -0.03847

Zr1 moved by 0.01123 0.00994 0.00000
B1 0.00745 -0.00013 -0.00683
B2 0.05562 -0.04741 0.05164
B3 0.00145 0.09026 -0.00083
B4 0.01871 -0.00233 -0.03826
O1 0.02318 0.02688 0.00243
O2 0.04364 0.03675 0.01888
O3 -0.01746 0.00710 -0.02357
O4 -0.00395 -0.01370 -0.00945
O5 -0.00144 0.00183 -0.00181
O6 0.02040 0.00003 0.00633
O7 -0.01276 0.01119 0.00901
O8 -0.00740 -0.00636 0.01673
O9 -0.00134 -0.00115 -0.00306
O10 0.03095 0.02992 0.00340
O11 -0.01275 -0.01030 0.00815
O12 0.03189 0.00927 -0.05107
Cl1 -0.01029 -0.00114 0.00087
Cl2 0.00493 0.00161 -0.00578
Cl3 0.01269 0.00413 -0.01218
Cl4 0.00263 -0.00236 -0.00740
Zr1 -0.20642 -0.21727 0.01981
Zr2 0.00381 0.00133 0.01200
Zr3 -0.01668 0.08135 -0.01444
Zr4 0.03314 0.00049 0.02546

Zr1 moved by 0.00000 0.00000 -0.01500
B1 -0.00026 0.00000 0.00166
B2 -0.05115 0.00000 -0.02051
B3 -0.00953 0.00000 -0.00791
B4 0.06430 0.00000 -0.11922
O1 -0.01609 -0.00706 -0.03114
O2 -0.00560 -0.00945 -0.02173
O3 0.00868 0.00000 0.03085
O4 -0.00051 0.00000 0.00455
O5 -0.00281 0.00772 0.00352
O6 -0.00560 0.00945 -0.02173
O7 -0.02766 0.02179 0.03569
O8 -0.00491 0.00000 -0.00518
O9 -0.00281 -0.00772 0.00352
O10 -0.01609 0.00706 -0.03114
O11 -0.02766 -0.02179 0.03569
O12 0.06201 0.00000 -0.18244
Cl1 -0.00369 0.00000 0.00402
Cl2 -0.00280 0.00000 -0.01810
Cl3 0.00224 0.00000 -0.00616
Cl4 -0.00420 0.00000 -0.00088
Zr1 -0.01910 0.00000 0.38932
Zr2 0.00968 0.00000 -0.01681
Zr3 0.01295 0.00000 0.02803
Zr4 0.04060 0.00000 -0.05390

Zr1 moved by 0.00000 0.00000 0.01500
B1 -0.00214 0.00000 0.00210
B2 0.05392 0.00000 0.02356
B3 0.00739 0.00000 0.00512
B4 -0.06281 0.00000 0.11685
O1 0.00640 -0.00078 0.02608
O2 0.01597 0.01757 0.02754
O3 0.00000 0.00000 -0.01658
O4 -0.00819 0.00000 -0.01894
O5 0.01311 -0.00008 -0.00903
O6 0.01597 -0.01757 0.02754
O7 0.01747 -0.01436 -0.03032
O8 -0.00344 0.00000 0.01881
O9 0.01311 0.00008 -0.00903
O10 0.00640 0.00078 0.02608
O11 0.01747 0.01436 -0.03032
O12 -0.06138 0.00000 0.18645
Cl1 -0.00314 0.00000 0.00335
Cl2 0.01122 0.00000 0.02216
Cl3 0.00467 0.00000 -0.00100
Cl4 -0.00278 0.00000 -0.00625
Zr1 0.02009 0.00000 -0.39361
Zr2 -0.00545 0.00000 0.02979
Zr3 -0.00912 0.00000 -0.04122
Zr4 -0.04475 0.00000 0.04088
```

## The stretched cell

Its vectors, as rows in Å, are:

```
 0.0000  -6.3874   0.0000
-7.3339   0.0000   0.0000
 0.0000   0.0000  -7.7075
```

It returned this stress in GPa, positive in tension:

```
0.4812  0.0000  0.0000
0.0000  0.4808  0.0000
0.0000  0.0000  0.4989
```

So its pressure is -0.4878 GPa from the relaxed cell's 0.0008, at a volume +1.20% from it. The largest force left on an atom is 7.8 meV/Å. Its displaced cells returned these forces in eV/Å, with the shifts in Å:

```
at rest
B1 -0.00118 0.00000 0.00125
B2 0.00118 0.00000 0.00125
B3 -0.00118 0.00000 -0.00125
B4 0.00118 0.00000 -0.00125
O1 -0.00461 -0.00316 -0.00271
O2 0.00461 0.00316 0.00271
O3 0.00440 0.00000 0.00647
O4 -0.00440 0.00000 -0.00647
O5 0.00461 0.00316 -0.00271
O6 0.00461 -0.00316 0.00271
O7 -0.00461 0.00316 0.00271
O8 -0.00440 0.00000 0.00647
O9 0.00461 -0.00316 -0.00271
O10 -0.00461 0.00316 -0.00271
O11 -0.00461 -0.00316 0.00271
O12 0.00440 0.00000 -0.00647
Cl1 -0.00263 0.00000 0.00321
Cl2 0.00263 0.00000 0.00321
Cl3 0.00263 0.00000 -0.00321
Cl4 -0.00263 0.00000 -0.00321
Zr1 -0.00217 0.00000 0.00635
Zr2 0.00217 0.00000 0.00635
Zr3 0.00217 0.00000 -0.00635
Zr4 -0.00217 0.00000 -0.00635

B1 moved by -0.01131 -0.00985 0.00000
B1 0.33531 0.38644 -0.24954
B2 0.01089 -0.00136 0.01356
B3 -0.01488 -0.00011 -0.01288
B4 -0.00439 -0.00641 0.00531
O1 -0.00634 -0.01050 -0.00781
O2 0.01331 0.00069 0.00493
O3 -0.00308 0.00684 -0.00815
O4 0.00804 -0.00423 0.00183
O5 -0.10433 -0.20653 0.08112
O6 0.01277 -0.00079 0.00572
O7 -0.00618 0.00892 0.00331
O8 -0.13983 -0.04029 0.13023
O9 -0.02941 -0.11204 -0.03271
O10 -0.00619 0.01122 -0.00780
O11 0.00569 0.00299 -0.00450
O12 0.00892 0.00120 -0.01227
Cl1 -0.00781 -0.00140 -0.00445
Cl2 -0.00154 0.00318 0.00576
Cl3 0.00671 0.00298 0.00076
Cl4 0.00418 -0.00021 -0.00772
Zr1 -0.01109 0.00015 0.00710
Zr2 -0.04931 0.04547 0.04561
Zr3 -0.01776 0.00228 0.04278
Zr4 -0.00367 -0.08849 -0.00018

B1 moved by 0.01131 0.00985 0.00000
B1 -0.34696 -0.41231 0.26212
B2 -0.00849 0.00137 -0.01100
B3 0.01258 0.00016 0.01055
B4 0.00672 0.00650 -0.00779
O1 -0.00289 0.00418 0.00234
O2 -0.00420 0.00565 0.00044
O3 0.01180 -0.00686 0.02095
O4 -0.01692 0.00430 -0.01468
O5 0.12105 0.23593 -0.10079
O6 -0.00358 -0.00554 -0.00039
O7 -0.00289 -0.00263 0.00205
O8 0.13083 0.04273 -0.11221
O9 0.03989 0.10606 0.02712
O10 -0.00306 -0.00494 0.00233
O11 -0.01486 -0.00945 0.00998
O12 -0.00010 -0.00121 -0.00071
Cl1 0.00258 0.00142 0.01089
Cl2 0.00679 -0.00319 0.00065
Cl3 -0.00146 -0.00303 -0.00716
Cl4 -0.00948 0.00020 0.00148
Zr1 0.00676 -0.00020 0.00572
Zr2 0.05393 -0.04613 -0.03373
Zr3 0.02222 -0.00222 -0.05531
Zr4 -0.00029 0.08923 -0.01289

B1 moved by 0.00000 0.00000 -0.01500
B1 -0.33112 0.00000 0.66952
B2 -0.01506 0.00000 -0.02170
B3 0.01434 0.00000 0.01493
B4 0.00983 0.00000 -0.01339
O1 -0.00255 0.01112 0.00759
O2 -0.01047 0.01074 0.00090
O3 0.01654 0.00000 0.03167
O4 -0.01947 0.00000 -0.02951
O5 0.04224 0.10815 -0.12674
O6 -0.01047 -0.01074 0.00090
O7 -0.01192 0.00574 0.01018
O8 0.16153 0.00000 -0.30666
O9 0.04224 -0.10815 -0.12674
O10 -0.00255 -0.01112 0.00759
O11 -0.01192 -0.00574 0.01018
O12 -0.00361 0.00000 0.00650
Cl1 0.00640 0.00000 0.01863
Cl2 0.00970 0.00000 -0.00439
Cl3 -0.00358 0.00000 -0.01206
Cl4 -0.01060 0.00000 0.00923
Zr1 0.00949 0.00000 0.00644
Zr2 0.06882 0.00000 -0.01907
Zr3 0.05305 0.00000 -0.11949
Zr4 -0.00087 0.00000 -0.01453

B1 moved by 0.00000 0.00000 0.01500
B1 0.34763 0.00000 -0.69776
B2 0.01750 0.00000 0.02432
B3 -0.01672 0.00000 -0.01751
B4 -0.00753 0.00000 0.01098
O1 -0.00662 -0.01750 -0.01309
O2 0.01971 -0.00439 0.00450
O3 -0.00784 0.00000 -0.01896
O4 0.01071 0.00000 0.01669
O5 -0.03017 -0.09572 0.12050
O6 0.01971 0.00439 0.00450
O7 0.00283 0.00055 -0.00487
O8 -0.19517 0.00000 0.35088
O9 -0.03017 0.09572 0.12050
O10 -0.00662 0.01750 -0.01309
O11 0.00283 -0.00055 -0.00487
O12 0.01247 0.00000 -0.01953
Cl1 -0.01172 0.00000 -0.01227
Cl2 -0.00450 0.00000 0.01089
Cl3 0.00883 0.00000 0.00568
Cl4 0.00539 0.00000 -0.01561
Zr1 -0.01389 0.00000 0.00623
Zr2 -0.06407 0.00000 0.03206
Zr3 -0.04938 0.00000 0.10805
Zr4 -0.00320 0.00000 0.00177

O1 moved by 0.00000 -0.01500 0.00000
B1 -0.01161 0.00056 0.01585
B2 -0.06725 -0.23965 -0.09309
B3 -0.00087 0.00908 0.00137
B4 -0.00212 -0.00008 0.00646
O1 0.10988 0.55996 0.15967
O2 -0.02371 -0.00140 -0.01387
O3 -0.02838 -0.00788 -0.04620
O4 -0.00695 -0.00192 -0.01050
O5 0.00682 0.01010 -0.00651
O6 -0.00310 -0.02352 0.00017
O7 -0.00630 -0.00340 0.00136
O8 0.00527 -0.01102 -0.01781
O9 0.00732 -0.01004 -0.00664
O10 0.01459 -0.19793 0.01168
O11 -0.00551 0.00229 0.00126
O12 0.01525 -0.00016 -0.01598
Cl1 0.01029 -0.00810 0.00971
Cl2 0.00321 -0.00024 0.00553
Cl3 0.00574 0.00039 -0.00151
Cl4 -0.01000 -0.00592 0.00542
Zr1 -0.00791 -0.04070 0.00207
Zr2 0.00536 -0.00065 0.00244
Zr3 -0.01809 -0.02918 -0.02269
Zr4 0.00806 -0.00062 0.01182

O1 moved by 0.00000 0.01500 0.00000
B1 0.00884 -0.00057 -0.01277
B2 0.08148 0.26331 0.11119
B3 -0.00146 -0.00918 -0.00382
B4 0.00431 0.00007 -0.00865
O1 -0.12709 -0.58653 -0.17719
O2 0.03234 0.00820 0.01895
O3 0.03670 0.00698 0.05818
O4 -0.00192 0.00193 -0.00252
O5 0.00249 -0.00353 0.00093
O6 0.01178 0.01650 0.00501
O7 -0.00292 0.00953 0.00400
O8 -0.01357 0.01092 0.02955
O9 0.00201 0.00348 0.00106
O10 -0.02376 0.20854 -0.01695
O11 -0.00369 -0.00845 0.00411
O12 -0.00604 -0.00001 0.00277
Cl1 -0.01508 0.00793 -0.00306
Cl2 0.00205 0.00017 0.00105
Cl3 -0.00053 -0.00040 -0.00491
Cl4 0.00452 0.00588 -0.01154
Zr1 0.00146 0.04262 0.00954
Zr2 -0.00096 0.00065 0.01015
Zr3 0.02119 0.02134 0.00906
Zr4 -0.01213 0.00062 -0.02414

O1 moved by -0.01500 0.00000 0.00000
B1 -0.00332 -0.00012 0.00323
B2 -0.09685 -0.05790 -0.03417
B3 0.00454 0.00909 0.00612
B4 0.01247 0.00045 -0.01647
O1 0.19330 0.11295 0.11310
O2 -0.01938 -0.02521 -0.01807
O3 -0.01555 -0.03054 -0.05848
O4 -0.01004 -0.00189 -0.01537
O5 0.00437 0.00531 -0.00449
O6 0.00883 0.00444 0.00340
O7 -0.01079 0.00488 0.00594
O8 0.00093 0.00294 0.00427
O9 0.00400 -0.00579 -0.00484
O10 0.02889 -0.01658 0.00196
O11 -0.01096 -0.00411 0.00544
O12 -0.01750 0.00769 0.01211
Cl1 -0.01148 0.00935 -0.00173
Cl2 0.00736 0.00017 -0.00175
Cl3 -0.00760 -0.00100 -0.00764
Cl4 -0.00466 -0.00364 0.00058
Zr1 -0.04399 0.00474 -0.00586
Zr2 0.01141 0.00004 0.01417
Zr3 -0.03316 -0.01526 -0.01801
Zr4 0.00916 -0.00002 0.01655

O1 moved by 0.01500 0.00000 0.00000
B1 0.00105 0.00012 -0.00084
B2 0.09846 0.06086 0.03820
B3 -0.00690 -0.00905 -0.00863
B4 -0.00998 -0.00043 0.01371
O1 -0.19770 -0.12358 -0.11834
O2 0.02802 0.03085 0.02295
O3 0.02400 0.03087 0.07192
O4 0.00122 0.00186 0.00239
O5 0.00481 0.00098 -0.00092
O6 0.00061 -0.01043 0.00212
O7 0.00153 0.00150 -0.00044
O8 -0.00982 -0.00290 0.00887
O9 0.00517 -0.00049 -0.00057
O10 -0.03810 0.02177 -0.00733
O11 0.00169 -0.00228 0.00003
O12 0.02578 -0.00747 -0.02454
Cl1 0.00639 -0.00957 0.00823
Cl2 -0.00205 -0.00017 0.00813
Cl3 0.01282 0.00099 0.00119
Cl4 -0.00049 0.00363 -0.00704
Zr1 0.03647 -0.00279 0.01646
Zr2 -0.00710 -0.00005 -0.00145
Zr3 0.03754 0.01577 0.00503
Zr4 -0.01340 0.00001 -0.02911

O1 moved by 0.00000 0.00000 -0.01500
B1 -0.00788 -0.00001 0.01155
B2 -0.03782 -0.08878 -0.12211
B3 0.00318 0.00600 0.00625
B4 0.00468 -0.00061 -0.00303
O1 0.10979 0.16171 0.19404
O2 -0.01602 -0.01336 -0.00458
O3 -0.04650 -0.04107 -0.05724
O4 -0.00799 -0.00104 -0.01469
O5 0.00639 0.00686 -0.00722
O6 0.00532 -0.00070 0.00207
O7 -0.00778 0.00186 0.00163
O8 -0.00014 -0.00892 -0.00329
O9 0.00674 -0.00699 -0.00728
O10 0.00008 -0.01171 0.02939
O11 -0.00730 -0.00175 0.00232
O12 0.00674 -0.00271 0.00445
Cl1 -0.00480 0.00299 0.00522
Cl2 0.00484 0.00262 -0.00705
Cl3 -0.00207 -0.00021 -0.00840
Cl4 0.00222 0.00514 -0.00559
Zr1 -0.00937 0.00066 -0.02285
Zr2 0.00272 0.00096 0.01288
Zr3 -0.01154 -0.01035 -0.03272
Zr4 0.00649 -0.00061 0.02626

O1 moved by 0.00000 0.00000 0.01500
B1 0.00557 0.00001 -0.00912
B2 0.04285 0.09502 0.12515
B3 -0.00559 -0.00599 -0.00879
B4 -0.00234 0.00062 0.00056
O1 -0.12165 -0.17471 -0.20053
O2 0.02499 0.01947 0.01005
O3 0.05651 0.04204 0.07101
O4 -0.00079 0.00104 0.00179
O5 0.00282 -0.00059 0.00181
O6 0.00404 -0.00553 0.00341
O7 -0.00140 0.00450 0.00379
O8 -0.00872 0.00875 0.01631
O9 0.00247 0.00071 0.00187
O10 -0.00921 0.01691 -0.03485
O11 -0.00189 -0.00461 0.00309
O12 0.00207 0.00270 -0.01739
Cl1 -0.00050 -0.00296 0.00112
Cl2 0.00037 -0.00255 0.01328
Cl3 0.00737 0.00021 0.00199
Cl4 -0.00751 -0.00521 -0.00084
Zr1 0.00427 -0.00040 0.03534
Zr2 0.00159 -0.00097 -0.00014
Zr3 0.01563 0.01091 0.02018
Zr4 -0.01096 0.00061 -0.03907

O3 moved by -0.01131 -0.00985 0.00000
B1 -0.00864 0.00681 0.01047
B2 -0.13422 -0.04018 -0.13541
B3 0.00333 0.00121 0.00481
B4 0.01367 -0.00422 -0.01263
O1 -0.03986 -0.03281 -0.06958
O2 -0.00088 -0.00001 -0.00069
O3 0.21399 0.06483 0.28246
O4 -0.00822 -0.00069 -0.01273
O5 0.01058 0.00312 -0.00017
O6 0.00161 -0.00254 0.00068
O7 -0.02568 -0.00484 -0.00071
O8 0.00080 -0.00176 -0.00312
O9 0.00675 -0.01744 -0.01170
O10 0.00085 0.02275 -0.01403
O11 -0.01594 0.00477 0.00275
O12 -0.00435 0.00087 0.00325
Cl1 0.00068 -0.00292 0.00581
Cl2 0.00398 0.00078 0.00468
Cl3 -0.00584 -0.00015 -0.01223
Cl4 -0.00645 -0.00034 -0.00041
Zr1 0.02056 -0.00691 0.01053
Zr2 0.00611 0.00593 0.00667
Zr3 0.00144 0.01358 -0.00282
Zr4 -0.03428 -0.00988 -0.05589

O3 moved by 0.01131 0.00985 0.00000
B1 0.00625 -0.00688 -0.00792
B2 0.13644 0.04285 0.13298
B3 -0.00569 -0.00120 -0.00732
B4 -0.01128 0.00431 0.01014
O1 0.03030 0.02601 0.06268
O2 0.01008 0.00632 0.00612
O3 -0.20519 -0.06668 -0.26449
O4 -0.00059 0.00070 -0.00018
O5 -0.00137 0.00333 -0.00530
O6 0.00764 -0.00380 0.00475
O7 0.01692 0.01132 0.00637
O8 -0.00958 0.00174 0.01601
O9 0.00247 0.01119 0.00637
O10 -0.00966 -0.01656 0.00906
O11 0.00673 -0.01119 0.00272
O12 0.01316 -0.00088 -0.01621
Cl1 -0.00594 0.00298 0.00059
Cl2 0.00130 -0.00076 0.00172
Cl3 0.01112 0.00017 0.00580
Cl4 0.00121 0.00034 -0.00603
Zr1 -0.02493 0.00679 0.00220
Zr2 -0.00170 -0.00602 0.00599
Zr3 0.00288 -0.01336 -0.00985
Zr4 0.02941 0.00930 0.04381

O3 moved by 0.00000 0.00000 -0.01500
B1 -0.02043 0.00000 0.02652
B2 -0.17237 0.00000 -0.34366
B3 0.00650 0.00000 0.01178
B4 0.01219 0.00000 -0.02433
O1 -0.07033 -0.05578 -0.06701
O2 -0.00427 -0.00086 -0.00553
O3 0.37714 0.00000 0.68274
O4 -0.01272 0.00000 -0.01785
O5 0.00687 0.02668 -0.01255
O6 -0.00427 0.00086 -0.00553
O7 -0.02295 -0.00619 0.01345
O8 0.00828 0.00000 -0.01974
O9 0.00687 -0.02668 -0.01255
O10 -0.07033 0.05578 -0.06701
O11 -0.02295 0.00619 0.01345
O12 -0.00850 0.00000 0.00858
Cl1 0.00373 0.00000 0.00919
Cl2 0.01848 0.00000 -0.01799
Cl3 -0.01790 0.00000 -0.03315
Cl4 -0.00917 0.00000 0.00345
Zr1 0.03842 0.00000 0.03165
Zr2 0.01521 0.00000 -0.00569
Zr3 0.00475 0.00000 0.00658
Zr4 -0.06224 0.00000 -0.17481

O3 moved by 0.00000 0.00000 0.01500
B1 0.01816 0.00000 -0.02412
B2 0.14989 0.00000 0.31388
B3 -0.00883 0.00000 -0.01425
B4 -0.00970 0.00000 0.02189
O1 0.06008 0.04859 0.06123
O2 0.01348 0.00712 0.01096
O3 -0.34914 0.00000 -0.65201
O4 0.00392 0.00000 0.00486
O5 0.00227 -0.02068 0.00705
O6 0.01348 -0.00712 0.01096
O7 0.01370 0.01256 -0.00839
O8 -0.01708 0.00000 0.03270
O9 0.00227 0.02068 0.00705
O10 0.06008 -0.04859 0.06123
O11 0.01370 -0.01256 -0.00839
O12 0.01731 0.00000 -0.02135
Cl1 -0.00898 0.00000 -0.00273
Cl2 -0.01340 0.00000 0.02454
Cl3 0.02340 0.00000 0.02718
Cl4 0.00396 0.00000 -0.00985
Zr1 -0.04282 0.00000 -0.01918
Zr2 -0.01093 0.00000 0.01863
Zr3 -0.00060 0.00000 -0.01951
Zr4 0.06580 0.00000 0.17763

Cl1 moved by -0.01131 -0.00985 0.00000
B1 -0.00642 -0.00140 0.00814
B2 -0.00304 0.00319 -0.00413
B3 0.00570 -0.00018 0.00481
B4 0.00529 0.00296 -0.00595
O1 -0.00506 0.00112 -0.00235
O2 -0.00378 0.00583 -0.00102
O3 0.00772 -0.00297 0.01128
O4 -0.01290 -0.00015 -0.02209
O5 0.00828 0.00346 -0.00614
O6 -0.00246 -0.00529 -0.00072
O7 -0.00384 0.00482 0.00241
O8 -0.00302 0.00078 -0.00565
O9 0.00805 -0.00374 -0.00273
O10 -0.01776 -0.01189 -0.00637
O11 -0.00854 -0.01242 -0.00425
O12 0.00056 -0.00034 -0.00150
Cl1 0.04811 0.01918 0.03235
Cl2 0.00320 -0.00003 0.00226
Cl3 0.00163 -0.00064 -0.00386
Cl4 -0.01134 0.00012 -0.00011
Zr1 0.00503 0.00106 0.00615
Zr2 0.00096 -0.00178 0.01243
Zr3 -0.00763 -0.00404 -0.00733
Zr4 -0.00875 0.00234 -0.00563

Cl1 moved by 0.01131 0.00985 0.00000
B1 0.00397 0.00141 -0.00553
B2 0.00530 -0.00317 0.00657
B3 -0.00796 0.00023 -0.00725
B4 -0.00288 -0.00305 0.00342
O1 -0.00401 -0.00748 -0.00302
O2 0.01293 0.00057 0.00637
O3 0.00110 0.00293 0.00170
O4 0.00406 0.00016 0.00904
O5 0.00096 0.00285 0.00063
O6 0.01163 -0.00108 0.00612
O7 -0.00547 0.00162 0.00294
O8 -0.00570 -0.00076 0.01839
O9 0.00118 -0.00259 -0.00275
O10 0.00815 0.01778 0.00079
O11 -0.00062 0.00629 0.00989
O12 0.00822 0.00035 -0.01140
Cl1 -0.05172 -0.01900 -0.02549
Cl2 0.00206 0.00003 0.00415
Cl3 0.00360 0.00066 -0.00258
Cl4 0.00608 -0.00012 -0.00626
Zr1 -0.00933 -0.00107 0.00655
Zr2 0.00347 0.00171 0.00062
Zr3 0.01058 0.00414 -0.00589
Zr4 0.00441 -0.00239 -0.00702

Cl1 moved by 0.00000 0.00000 -0.01500
B1 -0.01135 0.00000 0.01671
B2 -0.00222 0.00000 -0.00638
B3 0.00485 0.00000 0.01108
B4 0.00640 0.00000 -0.01006
O1 -0.00954 0.00320 -0.00062
O2 0.00023 0.00488 -0.00245
O3 0.00786 0.00000 0.01236
O4 -0.01625 0.00000 -0.03638
O5 0.00951 0.00098 -0.01280
O6 0.00023 -0.00488 -0.00245
O7 -0.00839 0.01156 0.00033
O8 -0.00650 0.00000 -0.01491
O9 0.00951 -0.00098 -0.01280
O10 -0.00954 -0.00320 -0.00062
O11 -0.00839 -0.01156 0.00033
O12 0.00069 0.00000 0.00015
Cl1 0.03496 0.00000 0.07881
Cl2 0.00387 0.00000 0.00156
Cl3 0.00179 0.00000 -0.00655
Cl4 -0.00665 0.00000 0.00001
Zr1 0.00169 0.00000 0.00674
Zr2 -0.00852 0.00000 -0.00967
Zr3 0.01303 0.00000 -0.00870
Zr4 -0.00730 0.00000 -0.00370

Cl1 moved by 0.00000 0.00000 0.01500
B1 0.00900 0.00000 -0.01419
B2 0.00455 0.00000 0.00889
B3 -0.00735 0.00000 -0.01375
B4 -0.00409 0.00000 0.00768
O1 0.00042 -0.00958 -0.00471
O2 0.00906 0.00148 0.00793
O3 0.00093 0.00000 0.00044
O4 0.00765 0.00000 0.02396
O5 -0.00037 0.00546 0.00754
O6 0.00906 -0.00148 0.00793
O7 -0.00076 -0.00540 0.00508
O8 -0.00256 0.00000 0.02762
O9 -0.00037 -0.00546 0.00754
O10 0.00042 0.00958 -0.00471
O11 -0.00076 0.00540 0.00508
O12 0.00814 0.00000 -0.01314
Cl1 -0.04177 0.00000 -0.07546
Cl2 0.00137 0.00000 0.00488
Cl3 0.00349 0.00000 0.00014
Cl4 0.00150 0.00000 -0.00649
Zr1 -0.00610 0.00000 0.00589
Zr2 0.01461 0.00000 0.02496
Zr3 -0.00911 0.00000 -0.00426
Zr4 0.00305 0.00000 -0.00884

Zr1 moved by -0.01131 -0.00985 0.00000
B1 -0.01007 0.00019 0.01000
B2 -0.05024 0.04496 -0.04855
B3 -0.00283 -0.08919 -0.00224
B4 -0.01849 0.00228 0.03697
O1 -0.03196 -0.03421 -0.00721
O2 -0.03255 -0.03063 -0.01502
O3 0.02712 -0.00673 0.03707
O4 -0.00505 0.01351 -0.00425
O5 0.01161 0.00508 -0.00374
O6 -0.01219 -0.00359 -0.00083
O7 0.00380 -0.00474 -0.00414
O8 -0.00052 0.00593 -0.00337
O9 0.01155 -0.00594 -0.00247
O10 -0.03518 -0.01890 -0.00704
O11 0.00379 0.00392 -0.00334
O12 -0.02734 -0.00933 0.04230
Cl1 0.00457 0.00106 0.00613
Cl2 0.00130 -0.00178 0.01194
Cl3 -0.00735 -0.00409 0.00483
Cl4 -0.00920 0.00235 0.00067
Zr1 0.19970 0.21003 -0.01377
Zr2 0.00033 -0.00118 0.00083
Zr3 0.02020 -0.07829 0.00300
Zr4 -0.04098 -0.00072 -0.03777

Zr1 moved by 0.01131 0.00985 0.00000
B1 0.00778 -0.00016 -0.00763
B2 0.05300 -0.04665 0.05168
B3 0.00055 0.08852 -0.00047
B4 0.02149 -0.00222 -0.04026
O1 0.02376 0.02759 0.00239
O2 0.04113 0.03211 0.01946
O3 -0.01838 0.00696 -0.02421
O4 -0.00362 -0.01342 -0.00829
O5 -0.00241 0.00117 -0.00163
O6 0.02071 -0.00010 0.00567
O7 -0.01323 0.01129 0.00982
O8 -0.00833 -0.00603 0.01634
O9 -0.00235 -0.00032 -0.00288
O10 0.03048 0.02882 0.00401
O11 -0.01320 -0.01048 0.00902
O12 0.03636 0.00984 -0.05410
Cl1 -0.00979 -0.00108 0.00026
Cl2 0.00381 0.00171 -0.00546
Cl3 0.01087 0.00409 -0.01186
Cl4 0.00397 -0.00237 -0.00714
Zr1 -0.20792 -0.21072 0.02385
Zr2 0.00397 0.00116 0.01164
Zr3 -0.01533 0.07963 -0.01516
Zr4 0.03669 0.00068 0.02496

Zr1 moved by 0.00000 0.00000 -0.01500
B1 -0.00029 0.00000 0.00145
B2 -0.05118 0.00000 -0.02455
B3 -0.00951 0.00000 -0.00899
B4 0.06579 0.00000 -0.11448
O1 -0.01536 -0.00708 -0.03156
O2 -0.00693 -0.01248 -0.02361
O3 0.01001 0.00000 0.03204
O4 0.00017 0.00000 0.00637
O5 -0.00323 0.00706 0.00380
O6 -0.00693 0.01248 -0.02361
O7 -0.02735 0.02108 0.03532
O8 -0.00477 0.00000 -0.00584
O9 -0.00323 -0.00706 0.00380
O10 -0.01536 0.00708 -0.03156
O11 -0.02735 -0.02108 0.03532
O12 0.06645 0.00000 -0.17431
Cl1 -0.00284 0.00000 0.00368
Cl2 -0.00444 0.00000 -0.01557
Cl3 0.00165 0.00000 -0.00538
Cl4 -0.00357 0.00000 -0.00058
Zr1 -0.02451 0.00000 0.38184
Zr2 0.00932 0.00000 -0.01834
Zr3 0.01399 0.00000 0.03066
Zr4 0.03947 0.00000 -0.05588

Zr1 moved by 0.00000 0.00000 0.01500
B1 -0.00213 0.00000 0.00124
B2 0.05402 0.00000 0.02658
B3 0.00734 0.00000 0.00730
B4 -0.06430 0.00000 0.11308
O1 0.00693 0.00040 0.02664
O2 0.01611 0.01923 0.02929
O3 -0.00105 0.00000 -0.01880
O4 -0.00916 0.00000 -0.01972
O5 0.01239 -0.00065 -0.00923
O6 0.01611 -0.01923 0.02929
O7 0.01831 -0.01487 -0.03002
O8 -0.00388 0.00000 0.01847
O9 0.01239 0.00065 -0.00923
O10 0.00693 -0.00040 0.02664
O11 0.01831 0.01487 -0.03002
O12 -0.06597 0.00000 0.17814
Cl1 -0.00231 0.00000 0.00283
Cl2 0.01118 0.00000 0.01907
Cl3 0.00355 0.00000 -0.00094
Cl4 -0.00173 0.00000 -0.00571
Zr1 0.02577 0.00000 -0.38543
Zr2 -0.00501 0.00000 0.03112
Zr3 -0.01008 0.00000 -0.04366
Zr4 -0.04370 0.00000 0.04306
```

## The modes' shifts

Each relaxed mode's eigenvector was applied to the two cells' dynamical matrices, which gives its frequency in each to first order and keeps the modes paired. The bulk modulus from the two cells is 0.9418/0.02400 = 39.2 GPa. For the highest mode the slope is (1514.47 − 1504.38)/0.9418 = 10.71 cm⁻¹ per GPa, and its Grüneisen parameter, the modulus times the slope over the frequency, is 39.2 × 10.71/1509.6 = 0.28. An error bar is half the difference between the slopes from squeezing and from stretching, so it holds both the noise and the curvature.

| cm⁻¹ | Symmetry | Squeezed | Stretched | Slope (cm⁻¹ per GPa) | Grüneisen parameter | Kinetic energy and motion |
| --- | --- | --- | --- | --- | --- | --- |
| 93.69 | Au | 92.96 | 94.73 | -1.87 ± 0.27 | -0.78 | Zr 70%, O 24% |
| 99.93 | B2u | 98.09 | 101.92 | -4.06 ± 0.01 | -1.60 | Cl 54%, O 40% |
| 100.72 | Ag | 99.62 | 102.94 | -3.52 ± 1.08 | -1.37 | O 52%, Zr 33%; shifts BO₃ groups |
| 101.62 | B2g | 101.94 | 101.78 | 0.17 ± 0.51 | 0.06 | Cl 61%, Zr 21% |
| 104.68 | Au | 105.77 | 103.86 | 2.03 ± 0.38 | 0.76 | Cl 94% |
| 110.62 | B3g | 111.55 | 109.85 | 1.81 ± 0.24 | 0.64 | Cl 90% |
| 111.85 | B1g | 112.83 | 111.06 | 1.88 ± 0.29 | 0.66 | Cl 94% |
| 117.24 | B1u | 118.01 | 116.97 | 1.11 ± 0.57 | 0.37 | Cl 55%, Zr 32% |
| 122.95 | Ag | 127.95 | 118.61 | 9.91 ± 1.05 | 3.16 | Cl 95% |
| 123.63 | B3u | 128.69 | 119.35 | 9.92 ± 1.19 | 3.15 | Cl 86% |
| 141.46 | B2g | 139.33 | 144.80 | -5.81 ± 1.09 | -1.61 | O 87%; turns BO₃ groups |
| 157.47 | B3u | 157.47 | 158.32 | -0.90 ± 0.88 | -0.23 | O 53%, Zr 34% |
| 159.94 | Ag | 162.20 | 157.83 | 4.63 ± 0.33 | 1.14 | Zr 69%, O 21% |
| 163.03 | B2u | 160.53 | 165.85 | -5.65 ± 0.14 | -1.36 | O 57%, Cl 25%, Zr 18% |
| 166.06 | B3g | 164.87 | 167.61 | -2.92 ± 0.29 | -0.69 | O 73%, Zr 16%; turns BO₃ groups |
| 169.65 | B2g | 170.74 | 168.95 | 1.90 ± 0.47 | 0.44 | Zr 57%, Cl 30% |
| 172.15 | B1u | 174.03 | 170.77 | 3.47 ± 0.66 | 0.79 | O 49%, Zr 27%, Cl 23% |
| 176.57 | B1u | 177.48 | 176.53 | 1.01 ± 0.95 | 0.22 | O 54%, Cl 27% |
| 183.31 | B1g | 182.88 | 184.39 | -1.61 ± 0.63 | -0.35 | O 97%; turns BO₃ groups |
| 213.11 | B2g | 214.69 | 212.10 | 2.75 ± 0.70 | 0.51 | Zr 48%, O 23%, Cl 18% |
| 214.16 | Au | 215.51 | 213.04 | 2.62 ± 0.35 | 0.48 | O 94%; turns BO₃ groups |
| 215.63 | Ag | 217.94 | 213.25 | 4.98 ± 0.10 | 0.91 | Cl 72%, O 22% |
| 215.97 | B3g | 216.66 | 215.56 | 1.17 ± 0.35 | 0.21 | O 58%, Zr 35% |
| 221.69 | B3u | 222.21 | 220.80 | 1.50 ± 0.35 | 0.27 | Cl 68%, Zr 16%, O 15% |
| 229.16 | B1g | 229.44 | 228.94 | 0.53 ± 0.08 | 0.09 | Zr 70%, O 18% |
| 244.85 | B1u | 245.18 | 244.18 | 1.06 ± 0.33 | 0.17 | Cl 70%, O 17% |
| 254.49 | Au | 255.13 | 254.07 | 1.13 ± 0.29 | 0.17 | O 89%; turns BO₃ groups |
| 259.14 | Ag | 262.28 | 255.93 | 6.75 ± 0.17 | 1.02 | Zr 75%, O 19% |
| 260.32 | B2g | 260.96 | 259.32 | 1.75 ± 0.33 | 0.26 | Cl 78% |
| 267.60 | B3u | 268.86 | 266.48 | 2.53 ± 0.24 | 0.37 | O 62%, Cl 21% |
| 268.11 | B2g | 271.70 | 264.47 | 7.67 ± 0.23 | 1.12 | Zr 45%, O 41% |
| 270.05 | Ag | 268.83 | 271.51 | -2.84 ± 0.17 | -0.41 | O 74%, Cl 23%; turns BO₃ groups |
| 291.38 | B1g | 295.00 | 287.85 | 7.59 ± 0.38 | 1.02 | O 87% |
| 291.84 | B2u | 294.22 | 289.69 | 4.81 ± 0.41 | 0.65 | O 85%; turns BO₃ groups |
| 304.24 | B3g | 306.48 | 302.08 | 4.68 ± 0.27 | 0.60 | O 67%, Zr 33% |
| 306.46 | B3u | 307.08 | 305.92 | 1.24 ± 0.14 | 0.16 | Zr 59%, O 40% |
| 320.45 | B1u | 321.95 | 319.01 | 3.13 ± 0.18 | 0.38 | Zr 51%, O 41% |
| 354.39 | B2u | 355.97 | 352.11 | 4.10 ± 0.60 | 0.45 | O 79%; stretches Zr–O |
| 357.88 | B1g | 359.99 | 355.19 | 5.09 ± 0.45 | 0.56 | O 81%; stretches Zr–O |
| 363.36 | B3g | 365.70 | 360.45 | 5.57 ± 0.41 | 0.60 | O 82%; stretches Zr–O |
| 365.04 | Au | 367.79 | 361.62 | 6.55 ± 0.50 | 0.70 | O 73%, Zr 17%; shifts BO₃ groups, stretching Zr–O |
| 407.01 | B3u | 408.22 | 405.31 | 3.08 ± 0.41 | 0.30 | O 74%, Zr 19%; shifts BO₃ groups, stretching Zr–O |
| 428.19 | Ag | 429.00 | 426.71 | 2.44 ± 0.64 | 0.22 | O 86%; shifts BO₃ groups |
| 465.41 | B2g | 466.09 | 464.12 | 2.09 ± 0.59 | 0.18 | O 85%; shifts BO₃ groups |
| 466.59 | B1u | 467.99 | 464.70 | 3.50 ± 0.39 | 0.29 | O 71%, Zr 17%; shifts BO₃ groups |
| 557.60 | Au | 557.96 | 557.08 | 0.94 ± 0.14 | 0.07 | O 86%; bends BO₃ groups |
| 566.21 | B2u | 567.58 | 564.70 | 3.06 ± 0.03 | 0.21 | O 85%; bends BO₃ groups |
| 608.34 | B1g | 608.79 | 607.48 | 1.39 ± 0.39 | 0.09 | O 81%; bends BO₃ groups |
| 609.67 | B3g | 610.46 | 608.50 | 2.09 ± 0.33 | 0.13 | O 80%, B 16%; bends BO₃ groups |
| 650.70 | Ag | 648.45 | 652.52 | -4.32 ± 0.62 | -0.26 | B 76%, O 23%; bends BO₃ groups |
| 654.30 | B3u | 652.12 | 656.07 | -4.19 ± 0.60 | -0.25 | B 77%, O 22%; bends BO₃ groups |
| 655.28 | B1u | 652.17 | 657.88 | -6.07 ± 0.77 | -0.36 | B 70%, O 30%; bends BO₃ groups |
| 667.18 | B2g | 664.76 | 669.14 | -4.65 ± 0.67 | -0.27 | B 68%, O 31%; bends BO₃ groups |
| 735.52 | B2g | 736.69 | 733.69 | 3.19 ± 0.58 | 0.17 | O 72%, B 25%; bends BO₃ groups |
| 736.18 | Ag | 737.44 | 734.30 | 3.33 ± 0.55 | 0.18 | O 79%, B 19%; bends BO₃ groups |
| 741.28 | B1u | 741.97 | 739.94 | 2.15 ± 0.62 | 0.11 | O 79%, B 18%; bends BO₃ groups |
| 779.06 | B3u | 780.82 | 776.66 | 4.42 ± 0.52 | 0.22 | O 78%, B 19%; bends BO₃ groups |
| 1066.28 | B3u | 1068.67 | 1063.35 | 5.65 ± 0.38 | 0.21 | O 98%; stretches B–O symmetrically |
| 1075.22 | B1u | 1077.97 | 1071.97 | 6.37 ± 0.29 | 0.23 | O 96%; stretches B–O symmetrically |
| 1075.74 | B2g | 1078.16 | 1072.77 | 5.72 ± 0.38 | 0.21 | O 98%; stretches B–O symmetrically |
| 1086.91 | Ag | 1089.49 | 1083.76 | 6.08 ± 0.40 | 0.22 | O 99%; stretches B–O symmetrically |
| 1153.47 | B2u | 1157.88 | 1149.00 | 9.43 ± 0.28 | 0.32 | B 72%, O 28%; stretches B–O out of phase |
| 1157.58 | Au | 1162.12 | 1152.98 | 9.70 ± 0.29 | 0.33 | B 72%, O 28%; stretches B–O out of phase |
| 1199.14 | B3g | 1203.33 | 1194.82 | 9.03 ± 0.18 | 0.30 | B 67%, O 32%; stretches B–O out of phase |
| 1204.16 | B1g | 1208.39 | 1199.78 | 9.14 ± 0.17 | 0.30 | B 68%, O 32%; stretches B–O out of phase |
| 1367.64 | Ag | 1372.79 | 1362.22 | 11.22 ± 0.13 | 0.32 | B 73%, O 26%; stretches B–O out of phase |
| 1386.81 | B1u | 1391.59 | 1381.73 | 10.47 ± 0.06 | 0.30 | B 73%, O 26%; stretches B–O out of phase |
| 1410.74 | B3u | 1415.86 | 1405.34 | 11.16 ± 0.11 | 0.31 | B 71%, O 29%; stretches B–O out of phase |
| 1509.62 | B2g | 1514.47 | 1504.38 | 10.71 ± 0.02 | 0.28 | B 69%, O 30%; stretches B–O out of phase |

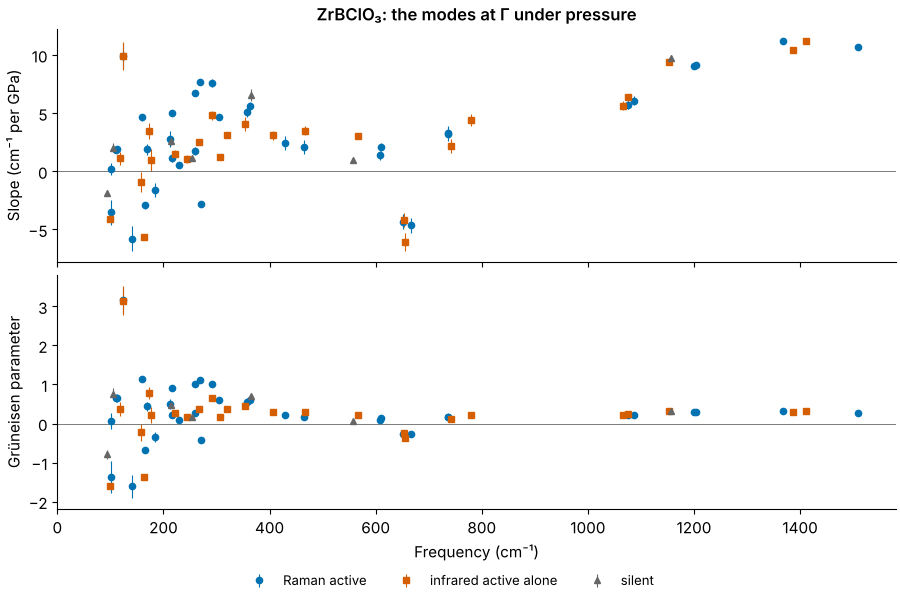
The slope with pressure (top) and the Grüneisen parameter (bottom) of each mode at Γ of polymorph S1 of ZrBClO3. An error bar is half the difference between the slopes from squeezing and from stretching.

The error bars are numerical, and rounded up. They leave out the functional's own error, which is usually the larger, and all effects of temperature.

```
Our DFT code, r²SCAN+rVV10, the forces in the squeezed cell: 24 atoms (Pnma at rest), 4×3×3 k-points, 500 eV, 28 s (median of 17 runs) on 16 CPU threads (Intel(R) Xeon(R) Processor @ 2.30GHz)
Our DFT code, r²SCAN+rVV10, the forces in the squeezed cell: 24 atoms (Pnma at rest), 4×3×3 k-points, 500 eV, 19 s (median of 6 runs) on 16 CPU threads (Intel(R) Xeon(R) Processor)
Our DFT code, r²SCAN+rVV10, the forces in the stretched cell: 24 atoms (Pnma at rest), 4×3×3 k-points, 500 eV, 19 s (median of 8 runs) on 16 CPU threads (Intel(R) Xeon(R) Processor)
Our DFT code, r²SCAN+rVV10, the forces in the stretched cell: 24 atoms (Pnma at rest), 4×3×3 k-points, 500 eV, 21 s (median of 15 runs) on 16 CPU threads (Intel(R) Xeon(R) Processor @ 2.30GHz)
```
